# Powder patterns and thermal motion: Co3Mo5F26, polymorph F1

DFT here is VASP in r²SCAN+rVV10.

The nominal charges in Co3Mo5F26 are Co +2, Mo +4 and F -1.

The phonons here are calculated in the learned interatomic potential that was used for the structure search.

A powder pattern is how a laboratory would recognise the phase. The lines' places follow from the cell by Bragg's law, λ = 2d sin θ, and their strengths from the structure factor F = Σ f·exp(−2π² g·U·g)·exp(2πi g·r), summed over the atoms. Here g is the reciprocal vector of length 1/d, r an atom's place, U its tensor of mean square displacements, and f its scattering strength. For X-rays f starts at the atomic number and falls with sin θ/λ, and for neutrons it's a fixed length, which doesn't grow with the atomic number. Both come from standard tables for neutral, natural atoms. The wavelength is set to λ = 1.5406 Å (copper Kα₁) throughout.

Polymorph F1's values are those of ordering F1-1 (P-1, 34 atoms) alone. It stands for 100% of the weight at 300 K, which is its own and that of any other orderings that weren't calculated and are assigned to it. It is periodic, so disorder among the sites isn't included.

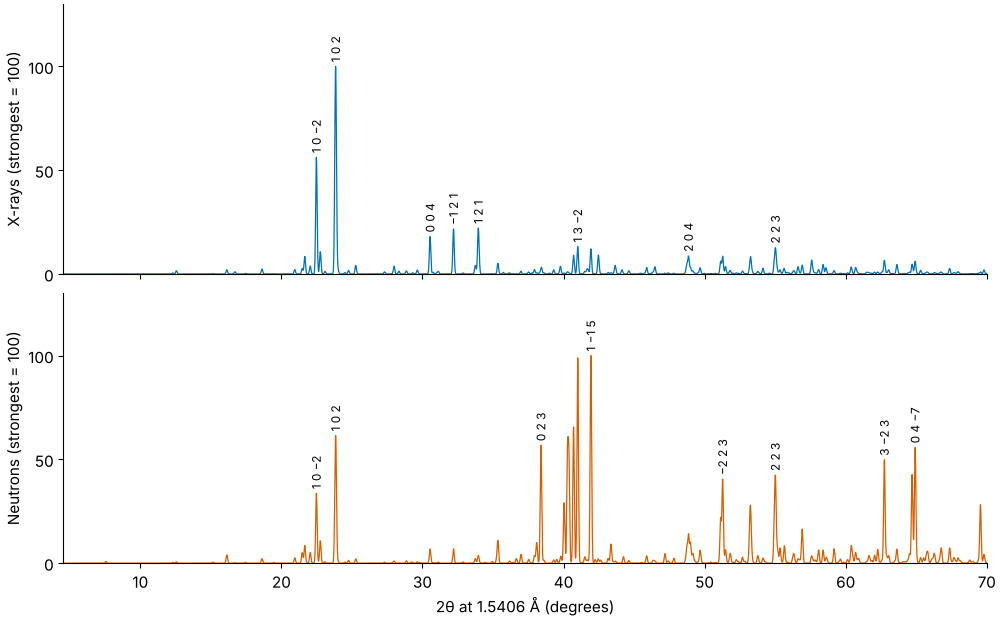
The calculated powder pattern of F1, for X-rays (top) and neutrons (bottom). Lines are given a full width of 0.12°, and some strong peaks are labelled, in the conventional cell of F1, by the reflection that adds the most at their top.

## Polymorph F1

DFT's static cell, in P-1, has a = 5.042, b = 7.422 and c = 12.118 Å, with α = 105.5°, β = 92.6° and γ = 91.8°. The thermal strain comes from the learned potential's phonons in twelve strained cells. To first order it is the elastic compliance times Σ E·γ/V, where E is a mode's energy with its zero-point part, γ its Grüneisen tensor and V the volume. At 300 K that gives 0.88%, 0.72% and 0.52% along a, b and c. The cell then has a = 5.086, b = 7.475 and c = 12.179 Å, with α = 105.8°, β = 92.8° and γ = 91.7°, which is 2.0% larger in volume. The fractional coordinates are left as DFT's.

### Thermal motion

An atom of mass m has U = Σ E·e·e*/(m·ω²), averaged over the mesh's wave vectors and summed over the branches, where E is a mode's energy with its zero-point part and e the atom's part of its eigenvector. These come from the learned potential's harmonic phonons, on a mesh of 12×8×6. A finite mesh misses a little of the longest waves' motion. At 300 K the distinct sites have the following, in Å², with B = 8π²U for the mean.

| Element and Wyckoff letter | x | y | z | Least U | Middle | Greatest | Mean U | B |
| --- | --- | --- | --- | --- | --- | --- | --- | --- |
| F i | 0.3535 | 0.6688 | 0.8841 | 0.0102 | 0.0153 | 0.0229 | 0.0161 | 1.27 |
| F i | 0.2350 | 0.2635 | 0.8097 | 0.0101 | 0.0238 | 0.0297 | 0.0212 | 1.67 |
| F i | 0.1400 | 0.2298 | 0.1883 | 0.0072 | 0.0164 | 0.0217 | 0.0151 | 1.19 |
| F i | 0.2695 | 0.8163 | 0.1095 | 0.0070 | 0.0225 | 0.0240 | 0.0178 | 1.41 |
| F i | 0.3244 | 0.6075 | 0.2739 | 0.0082 | 0.0160 | 0.0208 | 0.0150 | 1.18 |
| F i | 0.8084 | 0.4806 | 0.3480 | 0.0077 | 0.0145 | 0.0210 | 0.0144 | 1.14 |
| F i | 0.6652 | 0.8773 | 0.4178 | 0.0072 | 0.0155 | 0.0218 | 0.0148 | 1.17 |
| F i | 0.8301 | 0.0303 | 0.6521 | 0.0095 | 0.0146 | 0.0199 | 0.0147 | 1.16 |
| F i | 0.1443 | 0.7484 | 0.5072 | 0.0079 | 0.0160 | 0.0212 | 0.0150 | 1.19 |
| F i | 0.2052 | 0.0338 | 0.9605 | 0.0094 | 0.0122 | 0.0203 | 0.0140 | 1.10 |
| F i | 0.3977 | 0.9013 | 0.7358 | 0.0083 | 0.0169 | 0.0215 | 0.0156 | 1.23 |
| F i | 0.1895 | 0.4218 | 0.0393 | 0.0129 | 0.0219 | 0.0258 | 0.0202 | 1.60 |
| F i | 0.3057 | 0.3847 | 0.4227 | 0.0089 | 0.0142 | 0.0202 | 0.0144 | 1.14 |
| Co i | 0.5262 | 0.6442 | 0.7291 | 0.0079 | 0.0088 | 0.0100 | 0.0089 | 0.70 |
| Co b | 0.0000 | 0.0000 | 0.5000 | 0.0073 | 0.0086 | 0.0097 | 0.0085 | 0.67 |
| Mo i | 0.5257 | 0.1517 | 0.7338 | 0.0062 | 0.0072 | 0.0093 | 0.0076 | 0.60 |
| Mo g | 0.0000 | 0.5000 | 0.5000 | 0.0065 | 0.0070 | 0.0082 | 0.0072 | 0.57 |
| Mo i | 0.9523 | 0.2283 | 0.0406 | 0.0061 | 0.0086 | 0.0121 | 0.0089 | 0.70 |

| T (K) | Mean U of F | Mean U of Co | Mean U of Mo |
| --- | --- | --- | --- |
| 0 | 0.0044 | 0.0018 | 0.0013 |
| 100 | 0.0068 | 0.0034 | 0.0030 |
| 200 | 0.0112 | 0.0060 | 0.0055 |
| 300 | 0.0160 | 0.0088 | 0.0080 |
| 400 | 0.0210 | 0.0116 | 0.0106 |
| 600 | 0.0310 | 0.0172 | 0.0159 |
| 900 | 0.0463 | 0.0257 | 0.0238 |

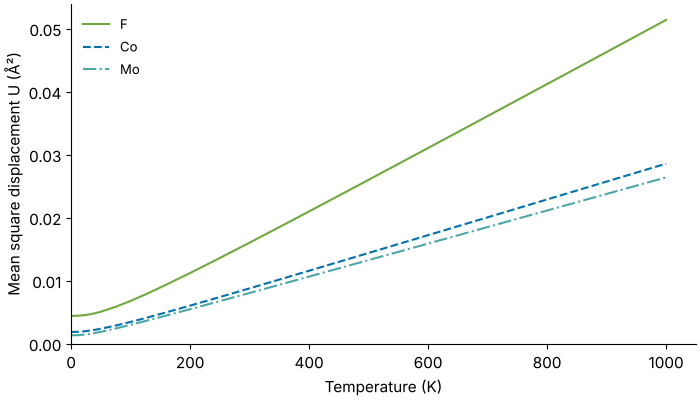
The harmonic mean square displacement along one direction in F1, averaged over directions and over each element's atoms. What remains at 0 K is zero-point motion.

### The strongest X-ray line, worked through

For 1 0 2, d = 3.7251 Å, so 2θ = 23.87° and sin θ/λ = 0.1342 per Å. Each element's sum is over its atoms in the calculated cell of 34, and holds their phases and thermal factors.

| Element | f (electrons) | Sum, real part | Imaginary part |
| --- | --- | --- | --- |
| F | 7.81 | 2.029 | 0.000 |
| Co | 23.48 | 2.957 | 0.000 |
| Mo | 36.77 | 4.907 | 0.000 |

Adding f times each sum gives |F| = 265.7 electrons. The line's strength is |F|² times the number of equivalent reflections, 2, times the Lorentz and polarisation factor (1 + cos²2θ)/(sin²θ·cos θ) = 43.9. Neutrons have the same form without the factor 1 + cos²2θ.

### Lines

From 2θ = 3.1° to 70°, 159 distinct reflections reach 1% of the strongest for X-rays or for neutrons. These are the 150 strongest. Reflections that overlap are listed apart.

| h k l | d (Å) | 2θ (°) | Equivalents | X-ray F (electrons) | X-ray strength (strongest = 100) | Neutron F (fm) | Neutron strength (strongest = 100) |
| --- | --- | --- | --- | --- | --- | --- | --- |
| 0 1 −1 | 7.0432 | 12.56 | 2 | 21.7 | 2.5 | 3.4 | 0.6 |
| 0 1 1 | 5.4902 | 16.13 | 2 | 31.7 | 3.2 | 11.3 | 3.9 |
| 0 1 −2 | 5.3026 | 16.71 | 2 | 23.9 | 1.7 | 2.4 | 0.2 |
| 1 0 −1 | 4.7605 | 18.62 | 2 | 39.9 | 3.8 | 9.6 | 2.1 |
| 1 −1 0 | 4.2374 | 20.95 | 2 | 42.7 | 3.4 | 11.8 | 2.6 |
| 1 −1 1 | 4.1346 | 21.47 | 2 | 48.9 | 4.2 | 17.0 | 5.1 |
| 1 1 −1 | 4.1004 | 21.66 | 2 | 88.4 | 13.6 | 22.2 | 8.5 |
| 0 1 2 | 4.0291 | 22.04 | 2 | 60.8 | 6.2 | 17.7 | 5.2 |
| 1 0 −2 | 3.9518 | 22.48 | 2 | 237.3 | 90.4 | 45.7 | 33.6 |
| 0 1 −3 | 3.9049 | 22.75 | 2 | 99.7 | 15.5 | 25.3 | 10.1 |
| 0 0 3 | 3.9000 | 22.78 | 2 | 34.5 | 1.9 | 7.5 | 0.9 |
| −1 1 1 | 3.8490 | 23.09 | 2 | 35.9 | 2.0 | 6.5 | 0.7 |
| 0 2 −1 | 3.7336 | 23.81 | 2 | 246.0 | 86.1 | 47.7 | 32.7 |
| 1 0 2 | 3.7251 | 23.87 | 2 | 265.7 | 100.0 | 51.8 | 38.4 |
| 1 1 −2 | 3.7043 | 24.00 | 2 | 51.5 | 3.7 | 7.8 | 0.9 |
| 0 2 0 | 3.5933 | 24.76 | 2 | 46.1 | 2.8 | 10.0 | 1.3 |
| 0 2 −2 | 3.5216 | 25.27 | 2 | 72.2 | 6.6 | 12.7 | 2.1 |
| −1 1 2 | 3.2631 | 27.31 | 2 | 38.9 | 1.6 | 6.5 | 0.5 |
| 1 0 −3 | 3.1855 | 27.99 | 2 | 76.7 | 6.0 | 9.9 | 1.0 |
| 1 1 −3 | 3.1484 | 28.32 | 2 | 46.9 | 2.2 | 4.0 | 0.2 |
| 0 1 3 | 3.0915 | 28.86 | 2 | 50.3 | 2.4 | 10.5 | 1.1 |
| 0 1 −4 | 3.0123 | 29.63 | 2 | 56.8 | 2.9 | 8.5 | 0.7 |
| 0 0 4 | 2.9250 | 30.54 | 2 | 185.8 | 29.0 | 27.5 | 6.8 |
| 1 −2 2 | 2.9052 | 30.75 | 2 | 38.9 | 1.3 | 5.1 | 0.2 |
| 1 2 0 | 2.8716 | 31.12 | 2 | 50.1 | 2.0 | 7.7 | 0.5 |
| −1 2 1 | 2.7778 | 32.20 | 2 | 215.6 | 34.8 | 29.1 | 6.9 |
| 1 2 −3 | 2.6543 | 33.74 | 2 | 93.8 | 6.0 | 16.7 | 2.1 |
| 1 2 1 | 2.6389 | 33.94 | 2 | 194.7 | 25.3 | 19.4 | 2.8 |
| 1 −2 3 | 2.6352 | 33.99 | 2 | 140.7 | 13.2 | 12.9 | 1.2 |
| 1 −1 4 | 2.5435 | 35.26 | 2 | 4.5 | 0.0 | 15.5 | 1.7 |
| 2 0 0 | 2.5374 | 35.34 | 2 | 116.2 | 8.3 | 39.3 | 10.5 |
| 2 0 1 | 2.4497 | 36.65 | 2 | 0.3 | 0.0 | 18.6 | 2.2 |
| 0 1 −5 | 2.4293 | 36.97 | 2 | 61.4 | 2.1 | 17.2 | 1.9 |
| 2 −1 0 | 2.4276 | 37.00 | 2 | 4.7 | 0.0 | 20.0 | 2.5 |
| 0 3 0 | 2.3955 | 37.51 | 2 | 53.5 | 1.5 | 10.6 | 0.7 |
| 1 2 −4 | 2.3699 | 37.94 | 2 | 80.4 | 3.4 | 24.1 | 3.5 |
| −2 1 1 | 2.3604 | 38.09 | 2 | 31.5 | 0.5 | 40.7 | 9.9 |
| 0 2 3 | 2.3425 | 38.40 | 2 | 54.5 | 1.5 | 97.7 | 56.1 |
| 0 0 5 | 2.3400 | 38.44 | 2 | 87.3 | 3.9 | 13.4 | 1.0 |
| 1 −2 4 | 2.3305 | 38.60 | 2 | 43.1 | 0.9 | 15.8 | 1.5 |
| −1 1 4 | 2.2907 | 39.30 | 2 | 81.1 | 3.2 | 16.8 | 1.6 |
| 2 0 2 | 2.2788 | 39.51 | 2 | 13.1 | 0.1 | 18.0 | 1.8 |
| 0 2 −5 | 2.2646 | 39.77 | 2 | 109.4 | 5.7 | 13.0 | 0.9 |
| 1 −3 1 | 2.2623 | 39.81 | 2 | 33.4 | 0.5 | 21.8 | 2.6 |
| 2 1 1 | 2.2502 | 40.04 | 2 | 39.4 | 0.7 | 73.1 | 29.1 |
| 1 −3 2 | 2.2373 | 40.28 | 2 | 59.0 | 1.6 | 96.5 | 50.2 |
| 1 1 −5 | 2.2320 | 40.38 | 2 | 37.8 | 0.7 | 94.7 | 48.1 |
| −2 1 2 | 2.2147 | 40.71 | 2 | 180.1 | 14.5 | 111.4 | 65.6 |
| 1 3 −2 | 2.1994 | 41.00 | 2 | 215.5 | 20.5 | 137.3 | 98.4 |
| 1 1 4 | 2.1737 | 41.51 | 2 | 62.5 | 1.7 | 20.4 | 2.1 |
| 0 3 −4 | 2.1666 | 41.65 | 2 | 84.1 | 3.0 | 16.1 | 1.3 |
| 2 1 −3 | 2.1625 | 41.74 | 2 | 80.0 | 2.7 | 12.3 | 0.8 |
| 1 −1 5 | 2.1526 | 41.94 | 2 | 215.4 | 19.4 | 141.2 | 100.0 |
| 1 −3 3 | 2.1379 | 42.24 | 2 | 8.9 | 0.0 | 18.5 | 1.7 |
| 2 −2 1 | 2.1268 | 42.47 | 2 | 186.1 | 14.1 | 18.9 | 1.7 |
| 2 −2 0 | 2.1187 | 42.64 | 2 | 20.7 | 0.2 | 17.4 | 1.5 |
| 2 −1 3 | 2.0945 | 43.16 | 2 | 54.0 | 1.1 | 21.5 | 2.2 |
| 2 1 2 | 2.0854 | 43.35 | 2 | 45.9 | 0.8 | 43.2 | 8.8 |
| 2 2 −1 | 2.0716 | 43.66 | 2 | 131.4 | 6.6 | 13.3 | 0.8 |
| 2 2 −2 | 2.0502 | 44.14 | 2 | 93.1 | 3.2 | 3.3 | 0.0 |
| −2 2 1 | 2.0452 | 44.25 | 2 | 23.3 | 0.2 | 22.0 | 2.2 |
| −2 1 3 | 2.0290 | 44.62 | 2 | 61.2 | 1.4 | 15.6 | 1.1 |
| 2 0 −4 | 1.9759 | 45.89 | 2 | 120.6 | 5.0 | 28.9 | 3.6 |
| −1 1 5 | 1.9581 | 46.33 | 2 | 63.3 | 1.3 | 14.9 | 0.9 |
| 0 2 −6 | 1.9524 | 46.47 | 2 | 127.1 | 5.4 | 13.7 | 0.8 |
| −2 2 2 | 1.9245 | 47.19 | 2 | 44.3 | 0.6 | 33.2 | 4.5 |
| 2 1 3 | 1.9001 | 47.83 | 2 | 10.2 | 0.0 | 18.5 | 1.4 |
| 0 4 −2 | 1.8668 | 48.74 | 2 | 153.9 | 7.1 | 43.7 | 7.4 |
| 2 0 4 | 1.8626 | 48.86 | 2 | 211.8 | 13.3 | 59.0 | 13.4 |
| 1 0 −6 | 1.8577 | 48.99 | 2 | 125.5 | 4.6 | 50.4 | 9.7 |
| 1 −1 6 | 1.8516 | 49.17 | 2 | 74.0 | 1.6 | 31.5 | 3.8 |
| 0 4 −3 | 1.8336 | 49.68 | 2 | 125.5 | 4.5 | 39.9 | 6.0 |
| 1 0 6 | 1.7850 | 51.13 | 2 | 189.3 | 9.6 | 76.8 | 21.1 |
| −2 2 3 | 1.7803 | 51.28 | 2 | 225.7 | 13.5 | 106.2 | 40.1 |
| 2 0 −5 | 1.7737 | 51.48 | 2 | 147.0 | 5.7 | 42.7 | 6.4 |
| 0 1 6 | 1.7639 | 51.79 | 2 | 85.6 | 1.9 | 26.1 | 2.4 |
| 1 −4 1 | 1.7625 | 51.83 | 2 | 64.0 | 1.1 | 28.5 | 2.8 |
| 2 3 −2 | 1.7496 | 52.24 | 2 | 57.3 | 0.8 | 22.3 | 1.7 |
| 0 1 −7 | 1.7362 | 52.68 | 2 | 87.1 | 1.9 | 27.3 | 2.5 |
| −2 3 1 | 1.7216 | 53.16 | 2 | 53.5 | 0.7 | 25.4 | 2.2 |
| 1 4 −1 | 1.7204 | 53.20 | 2 | 129.5 | 4.1 | 61.7 | 12.7 |
| 1 −4 0 | 1.7184 | 53.26 | 2 | 213.7 | 11.1 | 76.3 | 19.4 |
| 2 3 −3 | 1.7158 | 53.35 | 2 | 64.0 | 1.0 | 26.2 | 2.3 |
| 2 3 0 | 1.7036 | 53.76 | 2 | 85.2 | 1.7 | 32.4 | 3.5 |
| −1 2 5 | 1.6928 | 54.13 | 2 | 136.0 | 4.4 | 26.0 | 2.2 |
| 1 4 0 | 1.6699 | 54.94 | 2 | 182.1 | 7.5 | 74.2 | 17.5 |
| 1 −4 4 | 1.6680 | 55.01 | 2 | 115.7 | 3.0 | 24.4 | 1.9 |
| 2 2 3 | 1.6676 | 55.02 | 2 | 238.9 | 12.9 | 102.8 | 33.5 |
| 2 −2 5 | 1.6658 | 55.09 | 2 | 146.5 | 4.9 | 26.9 | 2.3 |
| 3 −1 0 | 1.6636 | 55.17 | 2 | 85.6 | 1.7 | 43.6 | 6.0 |
| 1 −3 6 | 1.6587 | 55.34 | 2 | 104.7 | 2.5 | 47.4 | 7.1 |
| 3 0 −2 | 1.6515 | 55.60 | 2 | 109.7 | 2.7 | 16.2 | 0.8 |
| 2 3 −4 | 1.6501 | 55.66 | 2 | 99.6 | 2.2 | 50.2 | 7.8 |
| −2 3 2 | 1.6334 | 56.28 | 2 | 58.5 | 0.7 | 27.7 | 2.3 |
| −2 2 4 | 1.6316 | 56.34 | 2 | 82.0 | 1.4 | 26.6 | 2.2 |
| 1 2 5 | 1.6243 | 56.62 | 2 | 160.6 | 5.5 | 25.8 | 2.0 |
| 3 1 −2 | 1.6212 | 56.74 | 2 | 52.9 | 0.6 | 21.7 | 1.4 |
| 1 −1 7 | 1.6177 | 56.87 | 2 | 57.8 | 0.7 | 26.0 | 2.0 |
| 1 0 −7 | 1.6164 | 56.92 | 2 | 174.7 | 6.4 | 70.7 | 15.0 |
| 3 0 2 | 1.5998 | 57.57 | 2 | 163.7 | 5.5 | 26.3 | 2.0 |
| 0 4 2 | 1.5991 | 57.60 | 2 | 161.2 | 5.3 | 22.7 | 1.5 |
| 1 −2 7 | 1.5969 | 57.68 | 2 | 85.8 | 1.5 | 19.0 | 1.1 |
| 1 4 1 | 1.5932 | 57.83 | 2 | 60.0 | 0.7 | 22.4 | 1.5 |
| 3 0 −3 | 1.5868 | 58.08 | 2 | 128.8 | 3.3 | 46.2 | 6.2 |
| 1 4 −5 | 1.5791 | 58.39 | 2 | 159.5 | 5.0 | 42.9 | 5.3 |
| 1 −4 5 | 1.5789 | 58.40 | 2 | 107.4 | 2.3 | 18.5 | 1.0 |
| 2 2 −6 | 1.5742 | 58.59 | 2 | 152.8 | 4.6 | 26.1 | 2.0 |
| 3 1 −3 | 1.5724 | 58.67 | 2 | 52.9 | 0.5 | 23.8 | 1.6 |
| 1 0 7 | 1.5602 | 59.17 | 2 | 113.9 | 2.5 | 49.3 | 6.9 |
| 0 4 −6 | 1.5494 | 59.63 | 2 | 56.7 | 0.6 | 26.1 | 1.9 |
| 0 1 7 | 1.5378 | 60.12 | 2 | 64.0 | 0.8 | 23.4 | 1.5 |
| −3 2 1 | 1.5317 | 60.38 | 2 | 165.2 | 5.0 | 49.4 | 6.7 |
| −2 3 3 | 1.5306 | 60.43 | 2 | 56.7 | 0.6 | 29.1 | 2.3 |
| 2 2 4 | 1.5290 | 60.50 | 2 | 38.4 | 0.3 | 25.5 | 1.8 |
| 3 2 −1 | 1.5247 | 60.69 | 2 | 17.1 | 0.1 | 23.6 | 1.5 |
| 2 −4 2 | 1.5244 | 60.70 | 2 | 159.0 | 4.6 | 35.0 | 3.3 |
| 3 2 −2 | 1.5196 | 60.91 | 2 | 41.6 | 0.3 | 27.8 | 2.1 |
| −1 2 6 | 1.5070 | 61.48 | 2 | 82.1 | 1.2 | 16.8 | 0.8 |
| 3 0 −4 | 1.5037 | 61.63 | 2 | 43.4 | 0.3 | 30.0 | 2.4 |
| 3 1 −4 | 1.5023 | 61.69 | 2 | 50.6 | 0.4 | 26.0 | 1.8 |
| −1 1 7 | 1.4988 | 61.85 | 2 | 40.5 | 0.3 | 21.9 | 1.3 |
| −2 1 6 | 1.4947 | 62.04 | 2 | 86.4 | 1.3 | 36.7 | 3.5 |
| 3 2 −3 | 1.4899 | 62.27 | 2 | 88.0 | 1.3 | 49.7 | 6.5 |
| 3 −2 3 | 1.4798 | 62.74 | 2 | 250.1 | 10.6 | 138.5 | 49.7 |
| 0 5 −1 | 1.4763 | 62.90 | 2 | 79.9 | 1.1 | 36.0 | 3.3 |
| 2 4 −3 | 1.4733 | 63.04 | 2 | 139.0 | 3.2 | 37.2 | 3.6 |
| 3 2 1 | 1.4614 | 63.62 | 2 | 143.3 | 3.4 | 43.5 | 4.8 |
| 1 2 −8 | 1.4608 | 63.65 | 2 | 153.6 | 3.9 | 27.5 | 1.9 |
| −3 1 4 | 1.4432 | 64.52 | 2 | 89.8 | 1.3 | 41.3 | 4.2 |
| 3 2 −4 | 1.4395 | 64.70 | 2 | 218.0 | 7.5 | 130.9 | 42.4 |
| 0 4 −7 | 1.4352 | 64.92 | 2 | 239.7 | 9.0 | 148.9 | 54.7 |
| 1 −2 8 | 1.4275 | 65.31 | 2 | 129.9 | 2.6 | 29.6 | 2.1 |
| −2 3 4 | 1.4235 | 65.52 | 2 | 41.3 | 0.3 | 32.2 | 2.5 |
| 3 1 −5 | 1.4195 | 65.73 | 2 | 76.6 | 0.9 | 37.5 | 3.4 |
| 1 5 −3 | 1.4178 | 65.82 | 2 | 87.8 | 1.2 | 44.3 | 4.8 |
| 3 −2 4 | 1.4130 | 66.07 | 2 | 30.6 | 0.1 | 22.5 | 1.2 |
| 3 0 −5 | 1.4114 | 66.15 | 2 | 17.8 | 0.0 | 25.6 | 1.6 |
| 3 −3 2 | 1.4094 | 66.26 | 2 | 46.6 | 0.3 | 35.0 | 2.9 |
| 0 5 −5 | 1.4086 | 66.30 | 2 | 74.6 | 0.8 | 29.4 | 2.1 |
| 3 2 2 | 1.4014 | 66.69 | 2 | 53.2 | 0.4 | 28.0 | 1.9 |
| 2 −1 7 | 1.4000 | 66.76 | 2 | 87.0 | 1.1 | 38.9 | 3.6 |
| 1 −5 0 | 1.3997 | 66.78 | 2 | 21.6 | 0.1 | 24.7 | 1.4 |
| 2 2 5 | 1.3995 | 66.79 | 2 | 22.6 | 0.1 | 24.6 | 1.4 |
| −2 4 2 | 1.3889 | 67.37 | 2 | 169.0 | 4.1 | 54.3 | 6.9 |
| 2 4 1 | 1.3835 | 67.67 | 2 | 74.8 | 0.8 | 26.9 | 1.7 |
| 3 −3 3 | 1.3782 | 67.96 | 2 | 24.9 | 0.1 | 22.3 | 1.2 |
| 0 2 7 | 1.3781 | 67.97 | 2 | 108.9 | 1.7 | 24.5 | 1.4 |
| 2 3 −7 | 1.3637 | 68.78 | 2 | 32.4 | 0.1 | 25.5 | 1.5 |
| −1 5 1 | 1.3506 | 69.55 | 2 | 108.0 | 1.6 | 111.9 | 28.1 |
| −1 4 4 | 1.3464 | 69.79 | 2 | 151.4 | 3.1 | 41.5 | 3.9 |

## Limits

As a test, six supercells were drawn from the harmonic phonons' own distribution of displacements, with zero-point motion. This is the rms force that the harmonic constants miss in them, as a share of the whole, at the first of 100, 300 and 600 K where it passes 40%. The test's supercell is smaller than the phonons', and has harmonic constants of its own. A large share need not shift an element's mean frequency much.

| T (K) | All atoms of F1 | F | Co | Mo |
| --- | --- | --- | --- | --- |
| 600 | 38% | 41% | 42% | 34% |

Texture, absorption, anomalous scattering and diffuse scattering are left out. Each ordering is periodic, so lines that come only from its order would be weaker, broader or absent in a disordered sample. The neutron pattern is the nuclei's alone, with no magnetic lines. For Co in F1 42% of the rms force isn't harmonic at 600 K, so that element's motion is rough from there. No separate long-range electric term is added to the phonons, so the splitting of longitudinal from transverse optical modes is missing at Γ and rough near it. Fluorescence from Co would raise the background at this wavelength (copper Kα₁).
